# Local structure and the atoms' vibrations: Na3LiGa2Cu3Ag3I12, polymorph S123

The nominal charges in Na3LiGa2Cu3Ag3I12 are Na +1, Li +1, Ga +1, Cu +1, Ag +1 and I -1.

The phonons here are calculated in the learned interatomic potential that was used for the structure search.

Total scattering and X-ray absorption fine structure see distances between atoms, blurred by vibration. Neighbours tend to move together, so the blur is less than their separate motions would give. For two atoms joined by the unit vector d, the mean square relative displacement is σ² = d·U₁·d + d·U₂·d − 2⟨(d·u₁)(d·u₂)⟩, where U is an atom's own mean square displacement and the last term is summed over all the phonons with their phases.

## Polymorph S123

The phonons are the learned potential's, from a supercell of 1344 atoms and a mesh of 12×10×4 wave vectors. Distances are those of its static structure, with no thermal expansion.

### Near contacts

Each row is a set of contacts that symmetry makes equal, in the first shell of its two elements. Two elements are listed if their shortest distance is within 1.25 times the larger of their nearest-neighbour distances. A shell ends at the widest gap in their distances that begins within 1.35 times the shortest. σ² is in Å². The last column is the share of the two atoms' separate motion at 300 K that their moving together removes.

| Pair | Length (Å) | In the primitive cell | σ² at 20 K | σ² at 100 K | σ² at 200 K | σ² at 300 K | σ² at 450 K | σ² at 600 K | Correlation |
| --- | --- | --- | --- | --- | --- | --- | --- | --- | --- |
| Li–I | 2.879 | 1 | 0.0144 | 0.0179 | 0.0277 | 0.0391 | 0.0570 | 0.0752 | 61% |
| Li–I | 2.880 | 1 | 0.0145 | 0.0180 | 0.0279 | 0.0395 | 0.0575 | 0.0759 | 61% |
| Li–I | 2.889 | 2 | 0.0130 | 0.0152 | 0.0225 | 0.0314 | 0.0454 | 0.0597 | 59% |
| Li–I | 2.889 | 2 | 0.0130 | 0.0152 | 0.0225 | 0.0314 | 0.0454 | 0.0598 | 59% |
| Li–I | 3.060 | 2 | 0.0159 | 0.0245 | 0.0411 | 0.0592 | 0.0871 | 0.1153 | 19% |
| Li–I | 3.061 | 2 | 0.0159 | 0.0246 | 0.0412 | 0.0593 | 0.0873 | 0.1156 | 19% |
| Li–I | 3.456 | 1 | 0.0208 | 0.0425 | 0.0769 | 0.1129 | 0.1676 | 0.2227 | −11% |
| Li–I | 3.457 | 1 | 0.0207 | 0.0423 | 0.0764 | 0.1121 | 0.1665 | 0.2213 | −11% |
| Na–I | 3.145 | 2 | 0.0068 | 0.0103 | 0.0177 | 0.0257 | 0.0380 | 0.0504 | 55% |
| Na–I | 3.147 | 2 | 0.0068 | 0.0103 | 0.0177 | 0.0258 | 0.0381 | 0.0505 | 55% |
| Na–I | 3.153 | 2 | 0.0067 | 0.0100 | 0.0172 | 0.0249 | 0.0368 | 0.0487 | 53% |
| Na–I | 3.153 | 2 | 0.0067 | 0.0100 | 0.0172 | 0.0249 | 0.0368 | 0.0487 | 53% |
| Na–I | 3.160 | 2 | 0.0069 | 0.0105 | 0.0181 | 0.0263 | 0.0389 | 0.0516 | 52% |
| Na–I | 3.161 | 2 | 0.0069 | 0.0105 | 0.0182 | 0.0264 | 0.0391 | 0.0518 | 52% |
| Na–I | 3.163 | 2 | 0.0069 | 0.0104 | 0.0179 | 0.0259 | 0.0383 | 0.0508 | 52% |
| Na–I | 3.164 | 2 | 0.0067 | 0.0101 | 0.0173 | 0.0251 | 0.0371 | 0.0491 | 53% |
| Na–I | 3.165 | 2 | 0.0067 | 0.0101 | 0.0173 | 0.0251 | 0.0371 | 0.0493 | 53% |
| Na–I | 3.169 | 1 | 0.0069 | 0.0104 | 0.0180 | 0.0261 | 0.0386 | 0.0512 | 51% |
| Na–I | 3.170 | 1 | 0.0069 | 0.0104 | 0.0180 | 0.0261 | 0.0386 | 0.0513 | 51% |
| Na–I | 3.174 | 2 | 0.0069 | 0.0105 | 0.0182 | 0.0265 | 0.0391 | 0.0519 | 53% |
| Na–I | 3.175 | 2 | 0.0069 | 0.0106 | 0.0182 | 0.0265 | 0.0392 | 0.0520 | 53% |
| Na–I | 3.176 | 1 | 0.0069 | 0.0106 | 0.0183 | 0.0265 | 0.0393 | 0.0521 | 50% |
| Na–I | 3.177 | 1 | 0.0069 | 0.0106 | 0.0183 | 0.0266 | 0.0394 | 0.0522 | 50% |
| Na–I | 3.184 | 2 | 0.0071 | 0.0109 | 0.0190 | 0.0277 | 0.0409 | 0.0543 | 49% |
| Na–I | 3.189 | 2 | 0.0070 | 0.0109 | 0.0188 | 0.0274 | 0.0406 | 0.0538 | 49% |
| Na–I | 3.190 | 2 | 0.0070 | 0.0109 | 0.0189 | 0.0275 | 0.0407 | 0.0540 | 49% |
| Na–I | 3.204 | 2 | 0.0071 | 0.0113 | 0.0196 | 0.0286 | 0.0423 | 0.0561 | 47% |
| Na–I | 3.205 | 2 | 0.0071 | 0.0113 | 0.0197 | 0.0287 | 0.0425 | 0.0564 | 47% |
| Ga–Cu | 3.373 | 1 | 0.0093 | 0.0270 | 0.0521 | 0.0777 | 0.1162 | 0.1548 | 14% |
| Ga–Cu | 3.401 | 1 | 0.0096 | 0.0281 | 0.0545 | 0.0813 | 0.1216 | 0.1620 | 15% |
| Cu–Ag | 2.828 | 2 | 0.0048 | 0.0098 | 0.0182 | 0.0270 | 0.0402 | 0.0534 | 53% |
| Cu–I | 2.592 | 1 | 0.0029 | 0.0039 | 0.0066 | 0.0095 | 0.0140 | 0.0185 | 84% |
| Cu–I | 2.594 | 1 | 0.0029 | 0.0040 | 0.0066 | 0.0096 | 0.0141 | 0.0187 | 84% |
| Cu–I | 2.595 | 2 | 0.0028 | 0.0039 | 0.0065 | 0.0093 | 0.0137 | 0.0181 | 81% |
| Cu–I | 2.613 | 2 | 0.0031 | 0.0044 | 0.0075 | 0.0108 | 0.0160 | 0.0212 | 79% |
| Cu–I | 2.613 | 2 | 0.0031 | 0.0044 | 0.0075 | 0.0109 | 0.0160 | 0.0212 | 79% |
| Cu–I | 2.617 | 1 | 0.0031 | 0.0045 | 0.0077 | 0.0112 | 0.0165 | 0.0219 | 80% |
| Cu–I | 2.618 | 1 | 0.0031 | 0.0045 | 0.0077 | 0.0112 | 0.0166 | 0.0220 | 80% |
| Cu–I | 2.619 | 1 | 0.0032 | 0.0047 | 0.0080 | 0.0116 | 0.0172 | 0.0228 | 76% |
| Cu–I | 2.619 | 1 | 0.0032 | 0.0047 | 0.0080 | 0.0116 | 0.0172 | 0.0228 | 76% |
| Cu–I | 2.620 | 1 | 0.0032 | 0.0047 | 0.0080 | 0.0116 | 0.0171 | 0.0227 | 76% |
| Cu–I | 2.622 | 2 | 0.0032 | 0.0048 | 0.0084 | 0.0122 | 0.0180 | 0.0238 | 79% |
| Cu–I | 2.625 | 1 | 0.0032 | 0.0048 | 0.0082 | 0.0120 | 0.0177 | 0.0234 | 75% |
| Cu–I | 2.625 | 2 | 0.0033 | 0.0049 | 0.0086 | 0.0124 | 0.0184 | 0.0244 | 78% |
| Cu–I | 2.632 | 2 | 0.0030 | 0.0043 | 0.0072 | 0.0105 | 0.0154 | 0.0204 | 78% |
| Cu–I | 2.653 | 2 | 0.0035 | 0.0056 | 0.0099 | 0.0145 | 0.0215 | 0.0285 | 73% |
| Cu–I | 2.654 | 2 | 0.0035 | 0.0056 | 0.0099 | 0.0145 | 0.0215 | 0.0286 | 73% |
| Ga–Ga | 3.259 | 2 | 0.0071 | 0.0173 | 0.0329 | 0.0489 | 0.0730 | 0.0972 | 39% |
| Ga–Ga | 3.273 | 2 | 0.0070 | 0.0168 | 0.0320 | 0.0475 | 0.0709 | 0.0944 | 38% |
| Ga–I | 2.949 | 2 | 0.0034 | 0.0055 | 0.0097 | 0.0141 | 0.0210 | 0.0278 | 68% |
| Ga–I | 3.025 | 1 | 0.0044 | 0.0088 | 0.0162 | 0.0240 | 0.0357 | 0.0475 | 59% |
| Ga–I | 3.040 | 1 | 0.0046 | 0.0098 | 0.0184 | 0.0272 | 0.0406 | 0.0540 | 56% |
| Ga–I | 3.152 | 2 | 0.0058 | 0.0144 | 0.0275 | 0.0408 | 0.0610 | 0.0812 | 54% |
| Ga–I | 3.161 | 2 | 0.0060 | 0.0150 | 0.0287 | 0.0427 | 0.0637 | 0.0849 | 54% |
| Ga–I | 3.185 | 2 | 0.0059 | 0.0143 | 0.0272 | 0.0405 | 0.0604 | 0.0805 | 47% |
| Ga–I | 3.210 | 2 | 0.0060 | 0.0149 | 0.0285 | 0.0423 | 0.0633 | 0.0842 | 44% |
| Ga–I | 3.375 | 2 | 0.0082 | 0.0244 | 0.0475 | 0.0709 | 0.1062 | 0.1414 | 25% |
| Ga–I | 3.402 | 2 | 0.0084 | 0.0255 | 0.0497 | 0.0741 | 0.1110 | 0.1478 | 21% |
| Ga–I | 3.422 | 2 | 0.0070 | 0.0193 | 0.0373 | 0.0557 | 0.0832 | 0.1109 | 32% |
| Ga–I | 3.457 | 2 | 0.0075 | 0.0216 | 0.0418 | 0.0624 | 0.0933 | 0.1243 | 28% |
| Ga–I | 3.608 | 1 | 0.0061 | 0.0155 | 0.0297 | 0.0441 | 0.0659 | 0.0878 | 24% |
| Ga–I | 3.617 | 1 | 0.0063 | 0.0165 | 0.0317 | 0.0471 | 0.0704 | 0.0938 | 21% |
| Ga–I | 3.702 | 2 | 0.0062 | 0.0169 | 0.0326 | 0.0485 | 0.0725 | 0.0965 | 19% |
| Ag–I | 2.804 | 2 | 0.0027 | 0.0045 | 0.0081 | 0.0119 | 0.0176 | 0.0234 | 81% |
| Ag–I | 2.819 | 2 | 0.0028 | 0.0048 | 0.0085 | 0.0125 | 0.0185 | 0.0246 | 83% |
| Ag–I | 2.819 | 2 | 0.0028 | 0.0047 | 0.0085 | 0.0125 | 0.0185 | 0.0246 | 83% |
| Ag–I | 2.830 | 2 | 0.0029 | 0.0053 | 0.0095 | 0.0140 | 0.0209 | 0.0277 | 79% |
| Ag–I | 2.883 | 2 | 0.0032 | 0.0062 | 0.0113 | 0.0167 | 0.0248 | 0.0330 | 75% |
| Ag–I | 2.898 | 1 | 0.0037 | 0.0081 | 0.0152 | 0.0224 | 0.0335 | 0.0445 | 77% |
| Ag–I | 2.904 | 1 | 0.0039 | 0.0090 | 0.0169 | 0.0251 | 0.0375 | 0.0499 | 77% |
| Ag–I | 2.967 | 2 | 0.0039 | 0.0086 | 0.0161 | 0.0239 | 0.0357 | 0.0475 | 62% |
| Ag–I | 2.967 | 2 | 0.0039 | 0.0085 | 0.0161 | 0.0238 | 0.0355 | 0.0473 | 62% |
| Ag–I | 2.974 | 2 | 0.0040 | 0.0087 | 0.0163 | 0.0242 | 0.0361 | 0.0481 | 58% |
| Ag–I | 2.981 | 2 | 0.0040 | 0.0090 | 0.0170 | 0.0252 | 0.0377 | 0.0501 | 57% |
| Ag–I | 3.005 | 2 | 0.0042 | 0.0096 | 0.0181 | 0.0269 | 0.0401 | 0.0534 | 55% |
| Ag–I | 3.009 | 2 | 0.0042 | 0.0096 | 0.0181 | 0.0269 | 0.0401 | 0.0534 | 56% |
| Ag–I | 3.091 | 2 | 0.0046 | 0.0118 | 0.0226 | 0.0336 | 0.0502 | 0.0668 | 41% |
| Ag–I | 3.092 | 2 | 0.0046 | 0.0118 | 0.0227 | 0.0337 | 0.0504 | 0.0670 | 41% |
| Ag–I | 3.455 | 2 | 0.0065 | 0.0206 | 0.0401 | 0.0599 | 0.0896 | 0.1194 | 12% |
| Ag–I | 3.507 | 1 | 0.0097 | 0.0353 | 0.0695 | 0.1040 | 0.1558 | 0.2077 | −1% |
| Ag–I | 3.507 | 1 | 0.0112 | 0.0426 | 0.0842 | 0.1260 | 0.1887 | 0.2516 | −6% |

Where a shell is narrow, a measurement sees its thermal σ² and the static variance of its lengths added together. By kind, and split at any gap of over 0.2 Å, these are:

| Pair | Contacts in the primitive cell | Mean length (Å) | Static variance (Å²) | Thermal σ² at 20 K (Å²) | At 300 K | Range of lengths (Å) | Range of σ² at 300 K |
| --- | --- | --- | --- | --- | --- | --- | --- |
| Li–I from 2.88 Å | 10 | 2.956 | 0.0073 | 0.0144 | 0.0441 | 2.879 to 3.061 | 0.0314 to 0.0593 |
| Li–I from 3.46 Å | 2 | 3.457 | 0.0000 | 0.0208 | 0.1125 | 3.456 to 3.457 | 0.1121 to 0.1129 |
| Na–I | 36 | 3.171 | 0.0003 | 0.0069 | 0.0264 | 3.145 to 3.205 | 0.0249 to 0.0287 |
| Ga–Cu | 2 | 3.387 | 0.0002 | 0.0095 | 0.0795 | 3.373 to 3.401 | 0.0777 to 0.0813 |
| Cu–Ag | 2 | 2.828 | 0.0000 | 0.0048 | 0.0270 | 2.828 to 2.828 | 0.0270 to 0.0270 |
| Cu–I | 24 | 2.622 | 0.0003 | 0.0032 | 0.0116 | 2.592 to 2.654 | 0.0093 to 0.0145 |
| Ga–Ga | 4 | 3.266 | 0.0000 | 0.0070 | 0.0482 | 3.259 to 3.273 | 0.0475 to 0.0489 |
| Ga–I | 24 | 3.305 | 0.0477 | 0.0063 | 0.0469 | 2.949 to 3.702 | 0.0141 to 0.0741 |
| Ag–I from 2.80 Å | 28 | 2.939 | 0.0088 | 0.0037 | 0.0221 | 2.804 to 3.092 | 0.0119 to 0.0337 |
| Ag–I from 3.46 Å | 4 | 3.481 | 0.0007 | 0.0085 | 0.0874 | 3.455 to 3.507 | 0.0599 to 0.1260 |

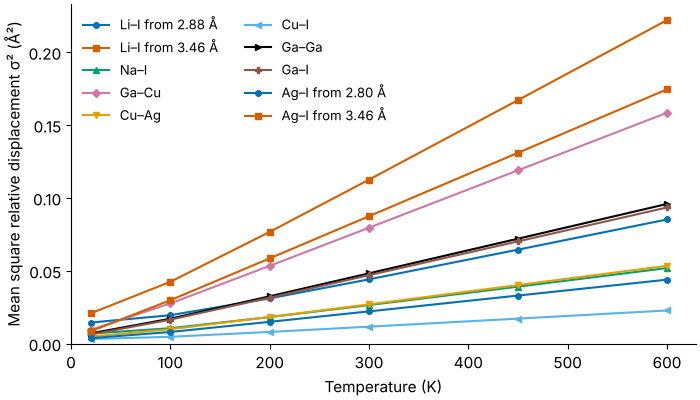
The mean σ² of each kind of near contact in S123. A stiff bond has a small value that rises slowly.

### Pair distribution

Every pair within 13.5 Å adds a Gaussian of variance σ² at its distance. With ρᵢⱼ(r) the pairs of two elements per Å and per atom, each counted from both of its atoms, ρ the atoms per Å³ and w an element's weight, G(r) = Σ wᵢ·wⱼ·ρᵢⱼ(r)/(⟨w⟩²·r) − 4πr·ρ. Here ρ = 1/29.900. For X-rays w is taken as the atomic number, and for neutrons it is the natural element's scattering length in pymatgen's table. That length is negative for Li, whose pairs with the other elements give negative peaks. At 300 K, in 1/Å²:

| r (Å) | X-rays | neutrons |
| --- | --- | --- |
| 1.20 | −0.50 | −0.50 |
| 1.30 | −0.55 | −0.55 |
| 1.40 | −0.59 | −0.59 |
| 1.50 | −0.63 | −0.63 |
| 1.60 | −0.67 | −0.67 |
| 1.70 | −0.71 | −0.71 |
| 1.80 | −0.76 | −0.76 |
| 1.90 | −0.80 | −0.80 |
| 2.00 | −0.84 | −0.84 |
| 2.10 | −0.88 | −0.88 |
| 2.20 | −0.92 | −0.92 |
| 2.30 | −0.95 | −0.94 |
| 2.40 | −0.82 | −0.74 |
| 2.50 | −0.24 | 0.12 |
| 2.60 | 0.48 | 1.08 |
| 2.70 | 0.64 | 0.94 |
| 2.80 | 0.68 | 0.52 |
| 2.90 | 0.76 | 0.52 |
| 3.00 | 0.64 | 0.63 |
| 3.10 | 0.38 | 0.66 |
| 3.20 | 0.02 | 0.45 |
| 3.30 | −0.38 | 0.03 |
| 3.40 | −0.72 | −0.42 |
| 3.50 | −0.96 | −0.76 |
| 3.60 | −1.09 | −0.97 |
| 3.70 | −1.13 | −1.06 |
| 3.80 | −0.98 | −1.01 |
| 3.90 | −0.57 | −0.72 |
| 4.00 | 0.17 | −0.17 |
| 4.10 | 1.16 | 0.63 |
| 4.20 | 2.14 | 1.45 |
| 4.30 | 2.65 | 1.95 |
| 4.40 | 2.43 | 1.88 |
| 4.50 | 1.73 | 1.38 |
| 4.60 | 0.99 | 0.79 |
| 4.70 | 0.42 | 0.35 |
| 4.80 | 0.07 | 0.14 |
| 4.90 | −0.07 | 0.15 |
| 5.00 | −0.07 | 0.26 |
| 5.10 | −0.06 | 0.34 |
| 5.20 | −0.15 | 0.29 |
| 5.30 | −0.36 | 0.07 |
| 5.40 | −0.65 | −0.26 |
| 5.50 | −0.94 | −0.63 |
| 5.60 | −1.16 | −0.92 |
| 5.70 | −1.22 | −1.07 |
| 5.80 | −1.16 | −1.09 |
| 5.90 | −1.03 | −1.01 |
| 6.00 | −0.90 | −0.90 |
| 6.10 | −0.75 | −0.76 |
| 6.20 | −0.53 | −0.56 |
| 6.30 | −0.26 | −0.32 |
| 6.40 | −0.01 | −0.07 |
| 6.50 | 0.18 | 0.16 |
| 6.60 | 0.32 | 0.37 |
| 6.70 | 0.39 | 0.52 |
| 6.80 | 0.34 | 0.54 |
| 6.90 | 0.16 | 0.42 |
| 7.00 | −0.01 | 0.25 |
| 7.10 | 0.00 | 0.18 |
| 7.20 | 0.32 | 0.32 |
| 7.30 | 0.94 | 0.71 |
| 7.40 | 1.64 | 1.21 |
| 7.50 | 2.14 | 1.62 |
| 7.60 | 2.18 | 1.71 |
| 7.70 | 1.73 | 1.43 |
| 7.80 | 0.95 | 0.86 |
| 7.90 | 0.11 | 0.21 |
| 8.00 | −0.61 | −0.38 |

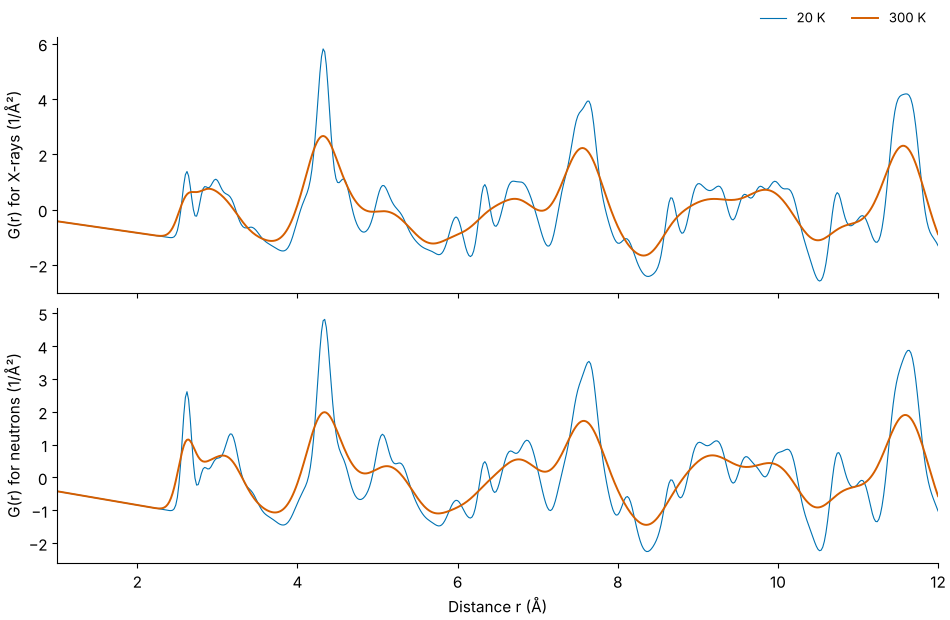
The reduced pair distribution function of S123 at 20 and 300 K, weighted for X-rays and for neutrons. The peaks' widths come from harmonic vibration alone, with no instrument's blur.

### Kinetic energies and isotopes

An atom's kinetic energy K is half of its share of every mode's energy, and its mean force constant is its mass times its mean square angular frequency. K exceeds the classical 3kT/2 by an amount that, when hot, goes as the force constant over the mass, so among one element's sites the stiffest draws the heavy isotopes most. Modes too soft to count elsewhere are given their classical energy here. For a nominal isotope one unit heavier than the element's mean mass m, whether or not it has one, ln β = (K/kT − 3/2)/(m + 1), to first order in the mass. For the first site below at 300 K that is (41.613/25.852 − 1.5)/(6.94 + 1) = 13.81×10⁻³. Between two phases at equilibrium the difference of their 1000 ln β is the vibrational part of the fractionation, per thousand. In the heaviest elements the nucleus's size matters more.

| Element | Atoms | Nearest neighbour (Å) | K at 20 K (meV) | K at 300 K | K at 600 K | Force constant (N/m) | 1000 ln β at 300 K | At 600 K |
| --- | --- | --- | --- | --- | --- | --- | --- | --- |
| Li | 1 | 2.880 | 17.934 | 41.613 | 78.991 | 16 | 13.81 | 3.50 |
| Li | 1 | 2.879 | 17.952 | 41.618 | 78.993 | 16 | 13.83 | 3.50 |
| Na | 2 | 3.153 | 12.638 | 40.204 | 78.273 | 26 | 2.30 | 0.58 |
| Na | 2 | 3.145 | 12.438 | 40.152 | 78.247 | 25 | 2.21 | 0.56 |
| Na | 1 | 3.160 | 12.463 | 40.161 | 78.252 | 25 | 2.23 | 0.56 |
| Na | 1 | 3.161 | 12.457 | 40.159 | 78.251 | 25 | 2.23 | 0.56 |
| Cu | 1 | 2.592 | 9.588 | 39.686 | 78.012 | 46 | 0.54 | 0.14 |
| Cu | 1 | 2.613 | 9.571 | 39.674 | 78.006 | 45 | 0.54 | 0.13 |
| Cu | 2 | 2.595 | 9.546 | 39.674 | 78.006 | 45 | 0.54 | 0.13 |
| Cu | 1 | 2.594 | 9.570 | 39.681 | 78.010 | 46 | 0.54 | 0.14 |
| Cu | 1 | 2.613 | 9.566 | 39.673 | 78.006 | 45 | 0.54 | 0.13 |
| Ga | 2 | 2.949 | 7.142 | 39.288 | 77.812 | 28 | 0.28 | 0.07 |
| Ga | 1 | 3.025 | 6.149 | 39.135 | 77.735 | 20 | 0.20 | 0.05 |
| Ga | 1 | 3.040 | 6.064 | 39.126 | 77.730 | 19 | 0.19 | 0.05 |
| Ag | 2 | 2.804 | 6.886 | 39.260 | 77.798 | 41 | 0.17 | 0.04 |
| Ag | 2 | 2.828 | 5.836 | 39.102 | 77.718 | 28 | 0.12 | 0.03 |
| Ag | 1 | 2.898 | 5.633 | 39.074 | 77.704 | 25 | 0.11 | 0.03 |
| Ag | 1 | 2.904 | 5.640 | 39.075 | 77.705 | 25 | 0.11 | 0.03 |
| I | 1 | 2.619 | 8.344 | 39.468 | 77.903 | 70 | 0.21 | 0.05 |
| I | 2 | 2.949 | 7.199 | 39.262 | 77.799 | 49 | 0.15 | 0.04 |
| I | 2 | 2.613 | 8.958 | 39.573 | 77.956 | 81 | 0.24 | 0.06 |
| I | 2 | 2.622 | 8.032 | 39.420 | 77.878 | 65 | 0.19 | 0.05 |
| I | 1 | 2.592 | 8.917 | 39.577 | 77.958 | 81 | 0.24 | 0.06 |
| I | 1 | 2.625 | 7.160 | 39.284 | 77.810 | 51 | 0.15 | 0.04 |
| I | 1 | 2.898 | 6.265 | 39.146 | 77.740 | 37 | 0.11 | 0.03 |
| I | 2 | 2.595 | 7.318 | 39.340 | 77.838 | 57 | 0.17 | 0.04 |
| I | 2 | 2.974 | 6.536 | 39.179 | 77.757 | 41 | 0.12 | 0.03 |
| I | 2 | 3.060 | 5.994 | 39.107 | 77.721 | 33 | 0.10 | 0.02 |
| I | 1 | 3.153 | 6.114 | 39.126 | 77.730 | 35 | 0.11 | 0.03 |
| I | 1 | 2.880 | 6.464 | 39.180 | 77.758 | 41 | 0.12 | 0.03 |
| I | 1 | 2.619 | 8.341 | 39.468 | 77.902 | 70 | 0.21 | 0.05 |
| I | 1 | 2.594 | 8.918 | 39.577 | 77.957 | 81 | 0.24 | 0.06 |
| I | 1 | 2.620 | 7.115 | 39.278 | 77.807 | 51 | 0.15 | 0.04 |
| I | 1 | 2.904 | 6.198 | 39.137 | 77.736 | 36 | 0.11 | 0.03 |
| I | 1 | 3.153 | 6.116 | 39.126 | 77.731 | 35 | 0.11 | 0.03 |
| I | 1 | 2.879 | 6.466 | 39.181 | 77.758 | 41 | 0.12 | 0.03 |

## Limits

As a test, six supercells were drawn from the harmonic phonons' own distribution of displacements, with zero-point motion. This is the rms force that the harmonic constants miss in them, as a share of the whole, at the first of 100, 300 and 600 K where it passes 40%. The test's supercell is smaller than the phonons', and has harmonic constants of its own. A large share need not shift an element's mean frequency much.

| T (K) | All atoms of S123 | Li | Na | Cu | Ga | Ag | I |
| --- | --- | --- | --- | --- | --- | --- | --- |
| 300 | 51% | 59% | 41% | 55% | 58% | 62% | 48% |

The motion is harmonic, so the peaks are symmetric. These values have no error bar of their own. For these phonons DFT's structure of S123 was relaxed afresh in the learned potential, which changed it by 0.2% in volume and up to 0.38 Å in an atom's place. The phonons are those of the result, which can differ from the search's structure too. In S123 51% of the rms force at 300 K isn't harmonic, so its values at that temperature and above are rough. No separate long-range electric term is added to the phonons, so the splitting of longitudinal from transverse optical modes is missing at Γ and rough near it. A shell ends at the widest gap in its distances that begins within 1.35 times the shortest. For loose contacts a small change of structure can move that end far, so their counts and means can't be compared between polymorphs. The Ga–Cu contacts stop at 3.401 Å, and the next is at 4.476 Å. The Ga–Ga contacts stop at 3.273 Å, and the next is at 4.310 Å.
